# Permittivity and Born charges: K6CaPbSe4O12F2, polymorph F1

The nominal charges in K6CaPbSe4O12F2 are K +1, Ca +2, Pb +2, Se +4, O -2 and F -1.

The state of this polymorph that was run is F1-1.

## The electrons' response

A steady field polarises the electrons while the nuclei stay where they are. Density-functional perturbation theory gives that response, local fields included, here in r²SCAN in our DFT code, starting from a mesh of 3×3×2 k-points. The cell is the one that was relaxed for the vibrations, in r²SCAN+rVV10, and the axes are its Cartesian ones. The gap in this run is 4.52 eV.

It printed the following, with the sites numbered from 0 in the order O1, O2, O3, O4, O5, O6, O7, O8, O9, O10, O11, O12, O13, O14, O15, O16, O17, O18, O19, O20, O21, O22, O23, O24, F1, F2, F3, F4, K1, K2, K3, K4, K5, K6, K7, K8, K9, K10, K11, K12, Ca1, Ca2, Se1, Se2, Se3, Se4, Se5, Se6, Se7, Se8, Pb1, Pb2.

```
  ε∞ (high-frequency dielectric tensor):
        2.979930     0.070278    -0.002043
        0.070278     2.744455    -0.020772
       -0.002043    -0.020772     3.011693
  Born effective charges Z* (e; rows j = field, columns β = displacement):
    site 0:
        -1.81764   -0.98488   -0.23112
        -0.58568   -1.95350   -0.22173
        -0.16336   -0.29865   -1.35390
    site 1:
        -1.41817    0.47579   -0.48538
         0.19235   -1.29403    0.15310
        -0.59231    0.66120   -1.85689
    site 2:
        -1.57776    0.11017    0.54872
        -0.17773   -0.95069    0.09942
         0.90574   -0.13974   -2.16272
    site 3:
        -1.37764    0.07279   -0.59536
        -0.29107   -1.04898   -0.73216
        -1.02281   -0.04377   -3.14869
    site 4:
        -2.46521    0.12517    0.76173
        -0.15424   -0.82652    0.18466
         0.44739   -0.17049   -1.71552
    site 5:
        -1.50037   -1.13195   -0.12915
        -0.61661   -2.36281   -0.19919
        -0.22803   -0.29385   -1.18718
    site 6:
        -1.66017   -0.98304   -0.28047
        -0.50359   -1.74980   -0.16680
        -0.02918   -0.18916   -1.13798
    site 7:
        -1.55956    0.48548   -0.51293
         0.26486   -1.41879    0.40445
        -0.90678    0.79593   -1.99907
    site 8:
        -1.41555   -0.15578    0.77912
        -0.58275   -1.54613    0.95425
         0.98057    0.36301   -2.30277
    site 9:
        -1.51135    0.50481   -0.41374
         0.36545   -1.80312    0.60526
        -0.39133    1.03022   -1.65648
    site 10:
        -1.57623    0.10996    0.54458
        -0.17514   -0.95077    0.09714
         0.90807   -0.14222   -2.16468
    site 11:
        -3.50368   -0.63693   -0.54667
         0.21620   -0.97226   -0.04182
        -0.29443   -0.21116   -1.12575
    site 12:
        -1.51031   -1.13811   -0.13699
        -0.62212   -2.35302   -0.20717
        -0.23439   -0.30376   -1.18942
    site 13:
        -1.37868    0.08250   -0.59476
        -0.27994   -1.04579   -0.72350
        -1.02252   -0.02797   -3.15310
    site 14:
        -1.64424    0.10069    0.40628
        -0.11462   -0.98292   -0.03256
         0.51048   -0.43428   -2.48873
    site 15:
        -1.42501    0.47803   -0.48978
         0.19076   -1.29067    0.14781
        -0.59767    0.65627   -1.85734
    site 16:
        -1.41707   -0.15655    0.77958
        -0.58486   -1.54890    0.96020
         0.97992    0.37050   -2.30113
    site 17:
        -1.81570   -0.98905   -0.22751
        -0.58761   -1.95967   -0.22171
        -0.15975   -0.29758   -1.35316
    site 18:
        -3.50921   -0.61614   -0.56417
         0.22763   -0.95995   -0.03468
        -0.30151   -0.20775   -1.13278
    site 19:
        -1.49383    0.49675   -0.39969
         0.36657   -1.82518    0.60737
        -0.38118    1.03043   -1.64300
    site 20:
        -2.49316    0.12039    0.76820
        -0.15981   -0.82663    0.18784
         0.44602   -0.16392   -1.70816
    site 21:
        -1.55952    0.48396   -0.51258
         0.26692   -1.42009    0.40643
        -0.90887    0.79519   -2.00118
    site 22:
        -1.63846    0.09923    0.40421
        -0.11420   -0.98562   -0.03881
         0.50732   -0.44172   -2.50253
    site 23:
        -1.65464   -0.97806   -0.28192
        -0.50240   -1.74943   -0.17027
        -0.02942   -0.19028   -1.13736
    site 24:
        -1.26787    0.05194    0.15868
         0.00801   -1.21222   -0.01716
         0.17236    0.00158   -1.36537
    site 25:
        -1.16118   -0.09695    0.17220
        -0.03419   -1.69360    0.18224
         0.15565    0.22886   -1.22038
    site 26:
        -1.16005   -0.09554    0.17059
        -0.03451   -1.69115    0.18311
         0.15747    0.23042   -1.22415
    site 27:
        -1.26773    0.05143    0.16039
         0.00723   -1.21154   -0.01787
         0.17148    0.00156   -1.36528
    site 28:
         1.14625   -0.05133   -0.08148
        -0.09421    1.31797   -0.09321
        -0.11654    0.05415    1.19163
    site 29:
         1.32434    0.04813    0.02412
         0.03682    1.15498    0.04878
         0.05544    0.02664    1.11862
    site 30:
         1.06261    0.00544   -0.09134
         0.03647    1.35836   -0.03655
        -0.07045   -0.02883    1.18418
    site 31:
         1.25283    0.00881    0.04514
         0.00010    1.10025   -0.01993
         0.08573   -0.00819    1.28822
    site 32:
         1.18783    0.00337    0.03950
        -0.05252    1.45435    0.04559
         0.03864   -0.06100    1.16869
    site 33:
         1.22342    0.00560   -0.02440
        -0.00501    1.09548    0.02341
        -0.06798    0.00016    1.31948
    site 34:
         1.16508   -0.07573   -0.04433
        -0.00879    1.33097   -0.11878
        -0.06724   -0.12510    1.05615
    site 35:
         1.32595    0.04706    0.02315
         0.03568    1.15427    0.04958
         0.05455    0.02790    1.12027
    site 36:
         1.22431    0.00543   -0.02367
        -0.00564    1.09499    0.02324
        -0.06951   -0.00002    1.32074
    site 37:
         1.06074    0.00488   -0.09168
         0.03328    1.36027   -0.03272
        -0.06969   -0.02742    1.18357
    site 38:
         1.25103    0.00862    0.04649
        -0.00057    1.09946   -0.02038
         0.08631   -0.00853    1.28989
    site 39:
         1.18954   -0.00059    0.03788
        -0.05147    1.45253    0.04500
         0.03735   -0.06412    1.16919
    site 40:
         2.53946   -0.00223    0.35100
         0.28245    2.94554    0.14283
         0.28434   -0.33447    2.68306
    site 41:
         2.60058    0.38952    0.19516
         0.00845    2.99968   -0.35607
         0.23301   -0.31022    2.48331
    site 42:
         2.21663    0.72903   -0.05736
         0.91380    1.90105    0.27097
         0.42164    0.04591    3.20995
    site 43:
         2.36146    0.22983    0.12304
         0.33891    1.60733   -0.10307
        -0.11926   -0.11171    2.84731
    site 44:
         3.61269    0.25827   -0.00221
        -0.11642    1.44880   -0.61469
        -0.08845   -0.46062    2.30938
    site 45:
         2.57486    0.51044   -0.01230
         0.73534    1.68554   -0.71573
        -0.10044   -0.25831    3.02040
    site 46:
         2.22744    0.72341   -0.05349
         0.91315    1.88579    0.26480
         0.42492    0.02922    3.21507
    site 47:
         2.57084    0.50613   -0.01145
         0.73522    1.68736   -0.71902
        -0.10053   -0.26399    3.02022
    site 48:
         3.61620    0.24293   -0.00463
        -0.12083    1.46930   -0.62560
        -0.09046   -0.47379    2.29599
    site 49:
         2.36089    0.23363    0.12592
         0.34400    1.61032   -0.09685
        -0.11744   -0.10709    2.85491
    site 50:
         3.33402    0.14053    0.11786
         0.03016    2.71055    0.14526
         0.13903   -0.07557    3.55553
    site 51:
         3.35098    0.14271    0.11703
         0.02673    2.70867    0.14530
         0.13809   -0.07388    3.54894
  Z* charge neutrality: 4.576e-2 e pre-enforcement
  solved inside a basis spanned on kpoints, on 4×4×2 k-points, taken by the longest dipole's decay: ε∞ is read to err by 2.2e-2, Z* by 1.0e-1 e
```

From the change between its meshes, our DFT code puts the error of ε∞ at 0.022 and that of the charges at 0.1 e.

The principal values of the electronic permittivity ε∞ are 2.724, 2.996 and 3.016, with a mean of 2.912. Their square roots, 1.650, 1.731 and 1.737, are the refractive indices well below the gap and above the vibrations.

## Born charges

A Born charge Z*(αβ) is the dipole along α that appears for each Å that the atom moves along β, which is also the force along β in a field along α. The charges have to sum to zero over the cell. Our DFT code's raw ones missed that by 0.046 e, which it took off itself. The printed tensors come to the following in e, for one atom of each site:

| Site | Atoms | Mean | Principal values of the symmetric part |
| --- | --- | --- | --- |
| O1 | 1 | -1.708 | -2.75 -1.28 -1.09 |
| O2 | 1 | -1.523 | -2.46 -1.10 -1.01 |
| O3 | 1 | -1.564 | -2.65 -1.10 -0.94 |
| O4 | 1 | -1.858 | -3.53 -1.08 -0.97 |
| O5 | 1 | -1.669 | -2.80 -1.38 -0.83 |
| O6 | 1 | -1.683 | -2.96 -1.14 -0.95 |
| O7 | 1 | -1.516 | -2.49 -1.10 -0.96 |
| O8 | 1 | -1.659 | -2.87 -1.11 -1.00 |
| O9 | 1 | -1.755 | -3.19 -1.20 -0.87 |
| O10 | 1 | -1.657 | -2.82 -1.24 -0.91 |
| O11 | 1 | -1.564 | -2.65 -1.10 -0.94 |
| O12 | 1 | -1.867 | -3.60 -1.11 -0.90 |
| O13 | 1 | -1.684 | -2.96 -1.14 -0.95 |
| O14 | 1 | -1.859 | -3.53 -1.08 -0.97 |
| O15 | 1 | -1.705 | -2.72 -1.46 -0.94 |
| O16 | 1 | -1.524 | -2.46 -1.10 -1.01 |
| O17 | 1 | -1.756 | -3.20 -1.20 -0.87 |
| O18 | 1 | -1.710 | -2.75 -1.28 -1.09 |
| O19 | 1 | -1.867 | -3.60 -1.10 -0.90 |
| O20 | 1 | -1.654 | -2.81 -1.24 -0.91 |
| O21 | 1 | -1.676 | -2.82 -1.38 -0.83 |
| O22 | 1 | -1.660 | -2.87 -1.11 -1.00 |
| O23 | 1 | -1.709 | -2.73 -1.46 -0.94 |
| O24 | 1 | -1.514 | -2.49 -1.10 -0.96 |
| F1 | 1 | -1.282 | -1.49 -1.22 -1.14 |
| F2 | 1 | -1.358 | -1.79 -1.27 -1.01 |
| F3 | 1 | -1.358 | -1.79 -1.27 -1.01 |
| F4 | 1 | -1.282 | -1.49 -1.21 -1.14 |
| K1 | 1 | 1.219 | 1.05 1.26 1.35 |
| K2 | 1 | 1.199 | 1.09 1.16 1.34 |
| K3 | 1 | 1.202 | 1.02 1.21 1.37 |
| K4 | 1 | 1.214 | 1.10 1.20 1.34 |
| K5 | 1 | 1.270 | 1.14 1.22 1.46 |
| K6 | 1 | 1.213 | 1.09 1.21 1.34 |
| K7 | 1 | 1.184 | 0.98 1.19 1.38 |
| K8 | 1 | 1.200 | 1.09 1.16 1.35 |
| K9 | 1 | 1.213 | 1.09 1.21 1.34 |
| K10 | 1 | 1.202 | 1.02 1.21 1.37 |
| K11 | 1 | 1.213 | 1.10 1.20 1.34 |
| K12 | 1 | 1.270 | 1.14 1.22 1.46 |
| Ca1 | 1 | 2.723 | 2.24 2.93 2.99 |
| Ca2 | 1 | 2.695 | 2.15 2.76 3.18 |
| Se1 | 1 | 2.443 | 1.22 2.76 3.34 |
| Se2 | 1 | 2.272 | 1.50 2.45 2.86 |
| Se3 | 1 | 2.457 | 1.19 2.56 3.62 |
| Se4 | 1 | 2.427 | 1.27 2.72 3.29 |
| Se5 | 1 | 2.443 | 1.22 2.77 3.34 |
| Se6 | 1 | 2.426 | 1.27 2.72 3.30 |
| Se7 | 1 | 2.460 | 1.19 2.57 3.62 |
| Se8 | 1 | 2.275 | 1.50 2.46 2.86 |
| Pb1 | 1 | 3.200 | 2.70 3.28 3.62 |
| Pb2 | 1 | 3.203 | 2.70 3.29 3.62 |

The mean Born charges are -1.68 on O (nominally -2), -1.32 on F (nominally -1), +1.22 on K (nominally +1), +2.71 on Ca (nominally +2), +2.40 on Se (nominally +4) and +3.20 on Pb (nominally +2). A Born charge differs from the ion's own charge because electrons shift along the bonds as their lengths change. The nominal charges are only those assumed for the formula, and needn't be the ions' own.

## The lattice's part

In a slow field the ions move too, along the modes that were calculated for the vibrations at Γ. A mode with the mass-weighted eigenvector e has the dipole p(α) = Σ Z*(αβ) e(β)/√m, summed over the atoms, and adds 4π(e²/4πε₀) p(α) p(β)/(V ω²) to the permittivity, where e²/4πε₀ = 14.400 eV Å.

For the mode that adds most, at 12 cm⁻¹ (A), |p|² is 0.02065 e²/amu, ω² is 0.00055 eV/Å²/amu and V is 881.24 Å³. So it adds 4π × 14.400 × 0.02065/(881.24 × 0.00055) = 7.661 to the trace, or 2.554 to the mean. All the real modes that carry a dipole follow.

| cm⁻¹ | Symmetry | Dipole p (e/√amu) | Δε xx | yy | zz | yz | xz | xy | Mean |
| --- | --- | --- | --- | --- | --- | --- | --- | --- | --- |
| 12.3 | A | 0.0897 0.0345 0.1068 | 2.988 | 0.442 | 4.232 | 1.367 | 3.556 | 1.149 | 2.554 |
| 23.7 | A | 0.0041 0.0010 0.0058 | 0.002 | 0.000 | 0.003 | 0.001 | 0.002 | 0.000 | 0.002 |
| 45.8 | A | 0.0061 0.0002 -0.0054 | 0.001 | 0.000 | 0.001 | 0.000 | -0.001 | 0.000 | 0.001 |
| 49.5 | A | 0.0631 0.0488 -0.0157 | 0.091 | 0.054 | 0.006 | -0.017 | -0.023 | 0.070 | 0.050 |
| 49.9 | A | -0.1091 0.0533 0.0580 | 0.266 | 0.063 | 0.075 | 0.069 | -0.142 | -0.130 | 0.135 |
| 50.8 | A | 0.0122 -0.0012 -0.0008 | 0.003 | 0.000 | 0.000 | 0.000 | 0.000 | 0.000 | 0.001 |
| 54.1 | A | -0.0056 -0.0006 0.0044 | 0.001 | 0.000 | 0.000 | 0.000 | 0.000 | 0.000 | 0.000 |
| 56.0 | A | -0.2180 -0.1113 -0.2080 | 0.845 | 0.220 | 0.769 | 0.412 | 0.806 | 0.431 | 0.611 |
| 57.6 | A | 0.0143 0.0003 -0.1230 | 0.003 | 0.000 | 0.255 | -0.001 | -0.030 | 0.000 | 0.086 |
| 61.0 | A | -0.0549 -0.0013 -0.0435 | 0.045 | 0.000 | 0.028 | 0.001 | 0.036 | 0.001 | 0.025 |
| 62.4 | A | 0.2427 -0.0080 0.1561 | 0.844 | 0.001 | 0.349 | -0.018 | 0.543 | -0.028 | 0.398 |
| 67.0 | A | 0.1810 0.0705 -0.0236 | 0.408 | 0.062 | 0.007 | -0.021 | -0.053 | 0.159 | 0.159 |
| 68.0 | A | 0.0309 0.0052 0.0204 | 0.012 | 0.000 | 0.005 | 0.001 | 0.008 | 0.002 | 0.006 |
| 72.1 | A | 0.0226 0.0056 0.0225 | 0.005 | 0.000 | 0.005 | 0.001 | 0.005 | 0.001 | 0.004 |
| 72.9 | A | 0.0914 0.0841 0.0945 | 0.088 | 0.074 | 0.094 | 0.084 | 0.091 | 0.081 | 0.085 |
| 76.0 | A | 0.0007 0.0357 0.0215 | 0.000 | 0.012 | 0.004 | 0.007 | 0.000 | 0.000 | 0.006 |
| 76.7 | A | -0.0151 -0.0248 -0.0743 | 0.002 | 0.006 | 0.052 | 0.017 | 0.011 | 0.004 | 0.020 |
| 77.6 | A | -0.0110 0.1479 0.0299 | 0.001 | 0.203 | 0.008 | 0.041 | -0.003 | -0.015 | 0.071 |
| 78.5 | A | -0.0075 0.0067 0.0192 | 0.001 | 0.000 | 0.003 | 0.001 | -0.001 | 0.000 | 0.001 |
| 80.4 | A | 0.2209 -0.1566 -0.0088 | 0.422 | 0.212 | 0.001 | 0.012 | -0.017 | -0.299 | 0.211 |
| 80.7 | A | 0.1156 0.0165 0.2503 | 0.115 | 0.002 | 0.537 | 0.035 | 0.248 | 0.016 | 0.218 |
| 81.5 | A | 0.0023 0.0218 0.0381 | 0.000 | 0.004 | 0.012 | 0.007 | 0.001 | 0.000 | 0.005 |
| 84.9 | A | 0.0028 -0.0099 0.0298 | 0.000 | 0.001 | 0.007 | -0.002 | 0.001 | 0.000 | 0.003 |
| 86.7 | A | 0.1132 -0.1180 0.3710 | 0.095 | 0.103 | 1.021 | -0.325 | 0.312 | -0.099 | 0.407 |
| 88.7 | A | -0.1374 0.1513 -0.0880 | 0.134 | 0.163 | 0.055 | -0.095 | 0.086 | -0.148 | 0.117 |
| 89.4 | A | -0.0143 0.0135 -0.0105 | 0.001 | 0.001 | 0.001 | -0.001 | 0.001 | -0.001 | 0.001 |
| 91.5 | A | 0.0163 0.0032 0.0083 | 0.002 | 0.000 | 0.000 | 0.000 | 0.001 | 0.000 | 0.001 |
| 94.7 | A | -0.0260 -0.0052 -0.0132 | 0.004 | 0.000 | 0.001 | 0.000 | 0.002 | 0.001 | 0.002 |
| 95.1 | A | -0.0996 -0.0174 0.0876 | 0.061 | 0.002 | 0.047 | -0.009 | -0.054 | 0.011 | 0.037 |
| 95.7 | A | 0.0477 0.0196 -0.0248 | 0.014 | 0.002 | 0.004 | -0.003 | -0.007 | 0.006 | 0.007 |
| 95.8 | A | 0.0668 -0.0365 -0.1422 | 0.027 | 0.008 | 0.123 | 0.032 | -0.058 | -0.015 | 0.053 |
| 97.7 | A | 0.0615 0.1315 0.1454 | 0.022 | 0.101 | 0.124 | 0.112 | 0.052 | 0.047 | 0.082 |
| 98.2 | A | 0.1124 0.2156 0.1758 | 0.073 | 0.269 | 0.179 | 0.220 | 0.114 | 0.140 | 0.174 |
| 98.9 | A | 0.3202 0.1000 0.0276 | 0.585 | 0.057 | 0.004 | 0.016 | 0.050 | 0.183 | 0.215 |
| 101.2 | A | 0.0089 0.0037 -0.0021 | 0.000 | 0.000 | 0.000 | 0.000 | 0.000 | 0.000 | 0.000 |
| 102.8 | A | -0.0096 0.1259 -0.1747 | 0.000 | 0.084 | 0.161 | -0.116 | 0.009 | -0.006 | 0.082 |
| 105.3 | A | -0.0147 -0.0921 -0.0798 | 0.001 | 0.043 | 0.032 | 0.037 | 0.006 | 0.007 | 0.025 |
| 106.9 | A | 0.0387 0.0874 0.0360 | 0.007 | 0.037 | 0.006 | 0.015 | 0.007 | 0.017 | 0.017 |
| 108.0 | A | -0.0067 -0.0243 -0.0421 | 0.000 | 0.003 | 0.008 | 0.005 | 0.001 | 0.001 | 0.004 |
| 108.8 | A | -0.0669 -0.1472 -0.2013 | 0.021 | 0.102 | 0.191 | 0.140 | 0.064 | 0.046 | 0.105 |
| 111.8 | A | -0.0394 -0.0255 -0.1901 | 0.007 | 0.003 | 0.162 | 0.022 | 0.033 | 0.004 | 0.057 |
| 112.5 | A | -0.0089 0.0108 -0.0184 | 0.000 | 0.001 | 0.001 | -0.001 | 0.001 | 0.000 | 0.001 |
| 114.2 | A | -0.0187 0.0059 0.0037 | 0.001 | 0.000 | 0.000 | 0.000 | 0.000 | 0.000 | 0.001 |
| 114.3 | A | 0.2050 -0.1891 0.2009 | 0.180 | 0.153 | 0.172 | -0.162 | 0.176 | -0.166 | 0.168 |
| 116.4 | A | 0.3053 0.0695 -0.0980 | 0.384 | 0.020 | 0.040 | -0.028 | -0.123 | 0.087 | 0.148 |
| 118.3 | A | -0.3716 -0.0051 0.0643 | 0.551 | 0.000 | 0.016 | -0.001 | -0.095 | 0.008 | 0.189 |
| 120.7 | A | 0.0024 -0.0109 -0.0272 | 0.000 | 0.000 | 0.003 | 0.001 | 0.000 | 0.000 | 0.001 |
| 121.1 | A | 0.0044 -0.0035 -0.0010 | 0.000 | 0.000 | 0.000 | 0.000 | 0.000 | 0.000 | 0.000 |
| 122.6 | A | 0.0113 0.0240 0.1291 | 0.000 | 0.002 | 0.062 | 0.012 | 0.005 | 0.001 | 0.022 |
| 123.3 | A | 0.2419 -0.0840 -0.1168 | 0.215 | 0.026 | 0.050 | 0.036 | -0.104 | -0.075 | 0.097 |
| 124.8 | A | -0.0176 0.0060 0.0081 | 0.001 | 0.000 | 0.000 | 0.000 | -0.001 | 0.000 | 0.000 |
| 128.1 | A | 0.0085 0.0072 0.0205 | 0.000 | 0.000 | 0.001 | 0.001 | 0.001 | 0.000 | 0.001 |
| 128.7 | A | -0.0719 0.1009 0.0988 | 0.017 | 0.034 | 0.033 | 0.034 | -0.024 | -0.024 | 0.028 |
| 129.3 | A | 0.0008 0.0123 0.0163 | 0.000 | 0.001 | 0.001 | 0.001 | 0.000 | 0.000 | 0.000 |
| 129.7 | A | 0.0440 -0.0040 0.0314 | 0.006 | 0.000 | 0.003 | 0.000 | 0.005 | -0.001 | 0.003 |
| 130.1 | A | 0.2266 0.0341 0.2183 | 0.169 | 0.004 | 0.157 | 0.025 | 0.163 | 0.025 | 0.110 |
| 132.0 | A | -0.0355 0.0464 -0.0683 | 0.004 | 0.007 | 0.015 | -0.010 | 0.008 | -0.005 | 0.009 |
| 135.4 | A | 0.0207 -0.0075 -0.0115 | 0.001 | 0.000 | 0.000 | 0.000 | -0.001 | 0.000 | 0.001 |
| 136.1 | A | 0.1012 -0.0502 -0.0234 | 0.031 | 0.008 | 0.002 | 0.004 | -0.007 | -0.015 | 0.013 |
| 137.5 | A | 0.0568 0.0971 0.2687 | 0.010 | 0.028 | 0.213 | 0.077 | 0.045 | 0.016 | 0.083 |
| 138.4 | A | 0.0050 0.0086 0.0348 | 0.000 | 0.000 | 0.004 | 0.001 | 0.001 | 0.000 | 0.001 |
| 141.6 | A | 0.1172 0.0254 -0.2324 | 0.038 | 0.002 | 0.150 | -0.016 | -0.076 | 0.008 | 0.063 |
| 143.5 | A | -0.0753 0.0819 -0.4461 | 0.015 | 0.018 | 0.540 | -0.099 | 0.091 | -0.017 | 0.191 |
| 143.7 | A | -0.0125 0.0177 -0.1573 | 0.000 | 0.001 | 0.067 | -0.008 | 0.005 | -0.001 | 0.023 |
| 144.8 | A | 0.0416 0.0680 -0.0212 | 0.005 | 0.012 | 0.001 | -0.004 | -0.002 | 0.008 | 0.006 |
| 146.6 | A | -0.0664 -0.0211 -0.0254 | 0.011 | 0.001 | 0.002 | 0.001 | 0.004 | 0.004 | 0.005 |
| 147.5 | A | 0.0505 0.0069 0.0288 | 0.007 | 0.000 | 0.002 | 0.001 | 0.004 | 0.001 | 0.003 |
| 147.9 | A | 0.3385 0.0739 0.1053 | 0.292 | 0.014 | 0.028 | 0.020 | 0.091 | 0.064 | 0.112 |
| 150.8 | A | 0.0919 -0.0523 -0.0602 | 0.021 | 0.007 | 0.009 | 0.008 | -0.014 | -0.012 | 0.012 |
| 151.7 | A | 0.2880 -0.1819 -0.2143 | 0.201 | 0.080 | 0.111 | 0.095 | -0.150 | -0.127 | 0.131 |
| 152.5 | A | -0.0055 -0.0106 -0.0263 | 0.000 | 0.000 | 0.002 | 0.001 | 0.000 | 0.000 | 0.001 |
| 155.6 | A | 0.3859 0.1414 0.2157 | 0.344 | 0.046 | 0.107 | 0.070 | 0.192 | 0.126 | 0.166 |
| 159.3 | A | 0.0401 -0.0116 0.0053 | 0.004 | 0.000 | 0.000 | 0.000 | 0.000 | -0.001 | 0.001 |
| 159.7 | A | 0.0172 -0.1905 0.0717 | 0.001 | 0.079 | 0.011 | -0.030 | 0.003 | -0.007 | 0.030 |
| 163.0 | A | -0.0161 -0.0256 0.0224 | 0.001 | 0.001 | 0.001 | -0.001 | -0.001 | 0.001 | 0.001 |
| 163.3 | A | -0.4469 -0.0611 -0.1127 | 0.418 | 0.008 | 0.027 | 0.014 | 0.105 | 0.057 | 0.151 |
| 164.6 | A | -0.0018 0.0069 0.0118 | 0.000 | 0.000 | 0.000 | 0.000 | 0.000 | 0.000 | 0.000 |
| 166.4 | A | -0.2322 -0.3053 0.1194 | 0.109 | 0.188 | 0.029 | -0.074 | -0.056 | 0.143 | 0.109 |
| 168.9 | A | 0.1192 0.7022 -0.4389 | 0.028 | 0.965 | 0.377 | -0.603 | -0.102 | 0.164 | 0.457 |
| 171.1 | A | -0.0039 -0.0664 0.0485 | 0.000 | 0.008 | 0.004 | -0.006 | 0.000 | 0.000 | 0.004 |
| 174.2 | A | 0.0095 -0.0098 -0.0036 | 0.000 | 0.000 | 0.000 | 0.000 | 0.000 | 0.000 | 0.000 |
| 175.4 | A | 0.3352 0.0096 -0.1277 | 0.204 | 0.000 | 0.030 | -0.002 | -0.078 | 0.006 | 0.078 |
| 178.3 | A | 0.0233 -0.0113 0.0051 | 0.001 | 0.000 | 0.000 | 0.000 | 0.000 | 0.000 | 0.000 |
| 179.3 | A | -0.0100 0.0245 0.0077 | 0.000 | 0.001 | 0.000 | 0.000 | 0.000 | 0.000 | 0.000 |
| 179.8 | A | -0.0229 0.3339 0.2294 | 0.001 | 0.193 | 0.091 | 0.132 | -0.009 | -0.013 | 0.095 |
| 185.0 | A | -0.0033 -0.0004 0.0092 | 0.000 | 0.000 | 0.000 | 0.000 | 0.000 | 0.000 | 0.000 |
| 190.0 | A | 0.0022 0.0023 0.0003 | 0.000 | 0.000 | 0.000 | 0.000 | 0.000 | 0.000 | 0.000 |
| 192.1 | A | -0.0414 -0.3128 0.1703 | 0.003 | 0.148 | 0.044 | -0.081 | -0.011 | 0.020 | 0.065 |
| 198.9 | A | 0.0042 -0.0006 0.0065 | 0.000 | 0.000 | 0.000 | 0.000 | 0.000 | 0.000 | 0.000 |
| 202.6 | A | 0.0035 -0.0240 0.0245 | 0.000 | 0.001 | 0.001 | -0.001 | 0.000 | 0.000 | 0.001 |
| 206.0 | A | 0.0145 0.1211 -0.1393 | 0.000 | 0.019 | 0.026 | -0.022 | -0.003 | 0.002 | 0.015 |
| 208.9 | A | -0.0442 0.1256 -0.1802 | 0.002 | 0.020 | 0.042 | -0.029 | 0.010 | -0.007 | 0.021 |
| 216.6 | A | -0.0545 -0.1790 0.1705 | 0.004 | 0.038 | 0.035 | -0.036 | -0.011 | 0.012 | 0.025 |
| 219.9 | A | 0.0017 0.0029 -0.0093 | 0.000 | 0.000 | 0.000 | 0.000 | 0.000 | 0.000 | 0.000 |
| 232.8 | A | 0.2521 -0.0440 -0.3189 | 0.065 | 0.002 | 0.105 | 0.014 | -0.083 | -0.011 | 0.057 |
| 233.6 | A | -0.0556 0.0092 0.0603 | 0.003 | 0.000 | 0.004 | 0.001 | -0.003 | -0.001 | 0.002 |
| 246.6 | A | 0.2293 -0.3175 0.0633 | 0.048 | 0.093 | 0.004 | -0.018 | 0.013 | -0.067 | 0.048 |
| 255.7 | A | -0.4648 -0.1985 -0.4914 | 0.184 | 0.034 | 0.206 | 0.083 | 0.195 | 0.079 | 0.141 |
| 267.0 | A | -0.1417 0.2819 -0.1427 | 0.016 | 0.062 | 0.016 | -0.032 | 0.016 | -0.031 | 0.031 |
| 267.8 | A | 0.1851 -0.0652 0.1041 | 0.027 | 0.003 | 0.008 | -0.005 | 0.015 | -0.009 | 0.013 |
| 275.2 | A | -0.0742 -0.7884 0.0706 | 0.004 | 0.458 | 0.004 | -0.041 | -0.004 | 0.043 | 0.155 |
| 339.3 | A | 0.0050 -0.0039 -0.0030 | 0.000 | 0.000 | 0.000 | 0.000 | 0.000 | 0.000 | 0.000 |
| 341.1 | A | 0.0008 -0.0046 0.0124 | 0.000 | 0.000 | 0.000 | 0.000 | 0.000 | 0.000 | 0.000 |
| 343.6 | A | 0.0677 -0.1603 0.4510 | 0.002 | 0.012 | 0.096 | -0.034 | 0.014 | -0.005 | 0.037 |
| 352.9 | A | 0.0048 0.0049 0.0011 | 0.000 | 0.000 | 0.000 | 0.000 | 0.000 | 0.000 | 0.000 |
| 354.3 | A | -0.0098 -0.0088 0.0171 | 0.000 | 0.000 | 0.000 | 0.000 | 0.000 | 0.000 | 0.000 |
| 355.2 | A | 0.0770 0.3089 -0.0490 | 0.003 | 0.042 | 0.001 | -0.007 | -0.002 | 0.011 | 0.015 |
| 357.0 | A | -0.0486 -0.0236 -0.3416 | 0.001 | 0.000 | 0.051 | 0.004 | 0.007 | 0.001 | 0.017 |
| 360.0 | A | 0.2793 0.0435 -0.1178 | 0.034 | 0.001 | 0.006 | -0.002 | -0.014 | 0.005 | 0.013 |
| 360.1 | A | 0.5022 0.0919 -0.2104 | 0.109 | 0.004 | 0.019 | -0.008 | -0.045 | 0.020 | 0.044 |
| 363.3 | A | 0.0051 0.0005 0.0049 | 0.000 | 0.000 | 0.000 | 0.000 | 0.000 | 0.000 | 0.000 |
| 365.1 | A | 0.0154 -0.0502 -0.1655 | 0.000 | 0.001 | 0.011 | 0.003 | -0.001 | 0.000 | 0.004 |
| 365.6 | A | 0.0058 -0.0759 -0.2215 | 0.000 | 0.002 | 0.021 | 0.007 | -0.001 | 0.000 | 0.008 |
| 367.2 | A | 0.0177 -0.1603 -0.2387 | 0.000 | 0.011 | 0.024 | 0.016 | -0.002 | -0.001 | 0.011 |
| 371.0 | A | -0.0429 0.0205 0.0854 | 0.001 | 0.000 | 0.003 | 0.001 | -0.001 | 0.000 | 0.001 |
| 371.9 | A | -0.3653 0.0756 0.3810 | 0.054 | 0.002 | 0.059 | 0.012 | -0.056 | -0.011 | 0.038 |
| 372.9 | A | -0.1588 0.0090 0.0312 | 0.010 | 0.000 | 0.000 | 0.000 | -0.002 | -0.001 | 0.004 |
| 376.3 | A | -0.0120 -0.0023 0.0100 | 0.000 | 0.000 | 0.000 | 0.000 | 0.000 | 0.000 | 0.000 |
| 383.8 | A | 0.0058 -0.0014 -0.0071 | 0.000 | 0.000 | 0.000 | 0.000 | 0.000 | 0.000 | 0.000 |
| 386.5 | A | -0.1543 0.1221 0.1552 | 0.009 | 0.006 | 0.009 | 0.007 | -0.009 | -0.007 | 0.008 |
| 396.2 | A | -0.3061 0.0995 0.3461 | 0.033 | 0.004 | 0.043 | 0.012 | -0.038 | -0.011 | 0.026 |
| 414.0 | A | -0.2335 0.4690 0.1802 | 0.018 | 0.072 | 0.011 | 0.028 | -0.014 | -0.036 | 0.033 |
| 421.8 | A | -0.0018 -0.0005 0.0003 | 0.000 | 0.000 | 0.000 | 0.000 | 0.000 | 0.000 | 0.000 |
| 441.0 | A | -0.3652 0.2466 -0.1074 | 0.038 | 0.017 | 0.003 | -0.008 | 0.011 | -0.026 | 0.020 |
| 445.4 | A | -0.0409 0.1152 0.0511 | 0.000 | 0.004 | 0.001 | 0.002 | -0.001 | -0.001 | 0.002 |
| 445.9 | A | -0.1836 0.6072 0.3091 | 0.009 | 0.104 | 0.027 | 0.053 | -0.016 | -0.031 | 0.047 |
| 449.6 | A | 0.0045 -0.0027 0.0037 | 0.000 | 0.000 | 0.000 | 0.000 | 0.000 | 0.000 | 0.000 |
| 453.1 | A | 0.0001 -0.0137 -0.0103 | 0.000 | 0.000 | 0.000 | 0.000 | 0.000 | 0.000 | 0.000 |
| 456.4 | A | -0.0221 -0.0323 0.0022 | 0.000 | 0.000 | 0.000 | 0.000 | 0.000 | 0.000 | 0.000 |
| 675.3 | A | -0.6029 -0.6329 1.2500 | 0.045 | 0.049 | 0.191 | -0.097 | -0.092 | 0.047 | 0.095 |
| 679.4 | A | -0.0124 -0.0088 0.0127 | 0.000 | 0.000 | 0.000 | 0.000 | 0.000 | 0.000 | 0.000 |
| 710.1 | A | 1.3749 0.3127 1.1712 | 0.209 | 0.011 | 0.152 | 0.041 | 0.178 | 0.048 | 0.124 |
| 718.2 | A | -0.0141 -0.0136 -0.0248 | 0.000 | 0.000 | 0.000 | 0.000 | 0.000 | 0.000 | 0.000 |
| 726.1 | A | 0.1246 0.0038 -0.0702 | 0.002 | 0.000 | 0.001 | 0.000 | -0.001 | 0.000 | 0.001 |
| 728.5 | A | -1.2348 -0.0653 0.8095 | 0.160 | 0.000 | 0.069 | -0.006 | -0.105 | 0.008 | 0.077 |
| 744.5 | A | 0.0993 -0.2598 -1.0805 | 0.001 | 0.007 | 0.118 | 0.028 | -0.011 | -0.003 | 0.042 |
| 755.4 | A | 0.0290 0.0496 0.0234 | 0.000 | 0.000 | 0.000 | 0.000 | 0.000 | 0.000 | 0.000 |
| 757.2 | A | -0.8625 -0.7938 0.1417 | 0.072 | 0.061 | 0.002 | -0.011 | -0.012 | 0.067 | 0.045 |
| 762.9 | A | 0.0008 0.0069 -0.0007 | 0.000 | 0.000 | 0.000 | 0.000 | 0.000 | 0.000 | 0.000 |
| 763.9 | A | -0.0190 0.4246 -0.1201 | 0.000 | 0.017 | 0.001 | -0.005 | 0.000 | -0.001 | 0.006 |
| 765.9 | A | -0.0173 -0.0063 0.0008 | 0.000 | 0.000 | 0.000 | 0.000 | 0.000 | 0.000 | 0.000 |
| 772.4 | A | 0.8859 -0.1747 0.9558 | 0.073 | 0.003 | 0.086 | -0.016 | 0.079 | -0.014 | 0.054 |
| 795.5 | A | 0.0173 -0.0023 0.0089 | 0.000 | 0.000 | 0.000 | 0.000 | 0.000 | 0.000 | 0.000 |
| 801.3 | A | -0.0047 0.2693 -0.1735 | 0.000 | 0.006 | 0.003 | -0.004 | 0.000 | 0.000 | 0.003 |
| 805.9 | A | -0.0023 0.0168 -0.0203 | 0.000 | 0.000 | 0.000 | 0.000 | 0.000 | 0.000 | 0.000 |
| 819.1 | A | -0.0776 -0.2334 -0.1157 | 0.001 | 0.005 | 0.001 | 0.002 | 0.001 | 0.002 | 0.002 |
| 824.1 | A | -0.1577 0.5754 -0.1305 | 0.002 | 0.027 | 0.001 | -0.006 | 0.002 | -0.007 | 0.010 |
| 827.8 | A | -0.0267 0.0793 -0.0273 | 0.000 | 0.001 | 0.000 | 0.000 | 0.000 | 0.000 | 0.000 |
| 829.3 | A | -0.0996 0.5926 -0.1668 | 0.001 | 0.029 | 0.002 | -0.008 | 0.001 | -0.005 | 0.011 |
| 832.1 | A | -0.0011 0.0216 -0.0005 | 0.000 | 0.000 | 0.000 | 0.000 | 0.000 | 0.000 | 0.000 |
| 839.9 | A | -0.0255 -0.0220 -0.0029 | 0.000 | 0.000 | 0.000 | 0.000 | 0.000 | 0.000 | 0.000 |
| 842.4 | A | 0.2107 0.5968 -0.0982 | 0.003 | 0.028 | 0.001 | -0.005 | -0.002 | 0.010 | 0.011 |
| 847.2 | A | -0.0300 -0.0584 0.0042 | 0.000 | 0.000 | 0.000 | 0.000 | 0.000 | 0.000 | 0.000 |

With ε∞, the static permittivity is:

```
14.699   2.045   5.718
 2.045   8.397   1.344
 5.718   1.344  15.457
```

Its principal values are 7.76, 9.55 and 21.25, with a mean of 12.85, of which the lattice gives 77%. It is the value at fixed cell shape, harmonic and at 0 K.

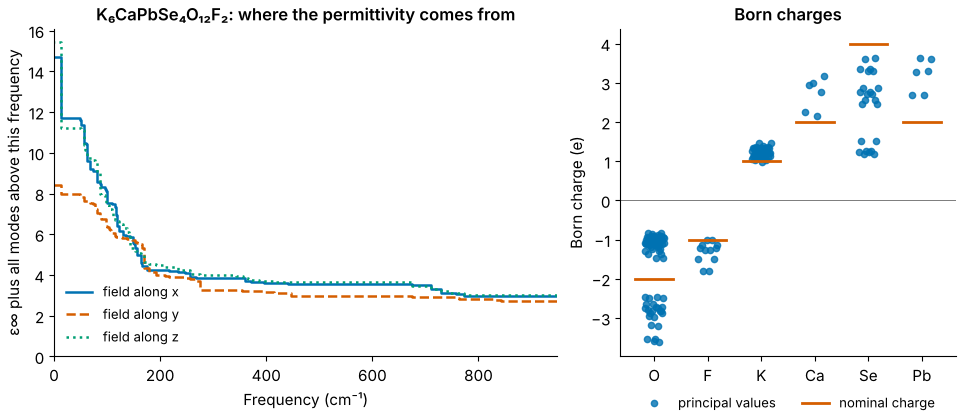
Left: the diagonal entries of the permittivity of polymorph F1 of K6CaPbSe4O12F2, as ε∞ plus what each real polar mode adds, summed from the highest mode down, so that they reach the static values at zero frequency. Right: the three principal values of the Born charge of each site, by element.

## Longitudinal modes

A long longitudinal wave of polarisation carries its own field, which stiffens it. For a wave along the unit vector q, the dynamical matrix gains 4π(e²/4πε₀) (q·p)(q·p)′/(V q·ε∞·q) between any two polar modes. The table has the polar modes' frequencies in cm⁻¹, in order, without that field and for waves along each axis. A row needn't be one mode throughout, since the field mixes them.

| No field | q along x | q along y | q along z |
| --- | --- | --- | --- |
| 12.3 | 13.7 | 12.6 | 14.4 |
| 23.7 | 23.7 | 23.7 | 23.7 |
| 45.8 | 45.8 | 45.8 | 45.8 |
| 49.5 | 49.6 | 49.6 | 49.5 |
| 49.9 | 50.4 | 50.2 | 50.1 |
| 50.8 | 50.8 | 50.8 | 50.8 |
| 54.1 | 54.1 | 54.1 | 54.1 |
| 56.0 | 57.4 | 56.7 | 56.9 |
| 57.6 | 57.6 | 57.6 | 58.6 |
| 61.0 | 61.1 | 61.0 | 61.1 |
| 62.4 | 64.3 | 62.4 | 63.6 |
| 67.0 | 68.0 | 67.2 | 67.0 |
| 68.0 | 68.9 | 68.0 | 68.1 |
| 72.1 | 72.1 | 72.1 | 72.1 |
| 72.9 | 73.3 | 73.1 | 73.1 |
| 76.0 | 76.0 | 76.0 | 76.0 |
| 76.7 | 76.7 | 76.7 | 76.8 |
| 77.6 | 77.6 | 78.2 | 77.6 |
| 78.5 | 78.5 | 78.5 | 78.5 |
| 80.4 | 80.6 | 80.7 | 80.4 |
| 80.7 | 81.5 | 81.4 | 81.5 |
| 81.5 | 82.4 | 81.6 | 81.9 |
| 84.9 | 84.9 | 84.9 | 84.9 |
| 86.7 | 87.1 | 87.1 | 88.5 |
| 88.7 | 89.3 | 89.4 | 89.4 |
| 89.4 | 89.5 | 89.7 | 90.9 |
| 91.5 | 91.5 | 91.5 | 91.5 |
| 94.7 | 94.7 | 94.7 | 94.7 |
| 95.1 | 95.3 | 95.2 | 95.3 |
| 95.7 | 95.7 | 95.7 | 95.7 |
| 95.8 | 95.9 | 95.8 | 96.3 |
| 97.7 | 97.7 | 97.8 | 97.9 |
| 98.2 | 98.3 | 98.8 | 98.9 |
| 98.9 | 101.2 | 100.5 | 99.9 |
| 101.2 | 102.2 | 101.2 | 101.2 |
| 102.8 | 102.8 | 103.5 | 103.9 |
| 105.3 | 105.3 | 105.7 | 105.6 |
| 106.9 | 106.9 | 107.2 | 106.9 |
| 108.0 | 108.0 | 108.0 | 108.0 |
| 108.8 | 108.9 | 109.8 | 109.8 |
| 111.8 | 111.8 | 111.8 | 112.5 |
| 112.5 | 112.5 | 112.5 | 112.7 |
| 114.2 | 114.2 | 114.2 | 114.2 |
| 114.3 | 114.7 | 115.7 | 115.7 |
| 116.4 | 117.1 | 117.0 | 117.3 |
| 118.3 | 120.7 | 118.3 | 118.6 |
| 120.7 | 121.1 | 120.7 | 120.8 |
| 121.1 | 121.6 | 121.1 | 121.1 |
| 122.6 | 122.6 | 122.6 | 122.8 |
| 123.3 | 124.8 | 123.6 | 124.0 |
| 124.8 | 126.5 | 124.8 | 124.8 |
| 128.1 | 128.1 | 128.1 | 128.1 |
| 128.7 | 128.8 | 129.0 | 128.9 |
| 129.3 | 129.3 | 129.3 | 129.3 |
| 129.7 | 129.7 | 129.7 | 129.7 |
| 130.1 | 131.9 | 130.2 | 131.2 |
| 132.0 | 133.0 | 132.1 | 132.2 |
| 135.4 | 135.4 | 135.4 | 135.4 |
| 136.1 | 136.5 | 136.1 | 136.1 |
| 137.5 | 137.7 | 137.8 | 138.4 |
| 138.4 | 138.4 | 138.4 | 138.6 |
| 141.6 | 141.9 | 141.6 | 142.0 |
| 143.5 | 143.6 | 143.6 | 143.7 |
| 143.7 | 143.7 | 143.7 | 144.8 |
| 144.8 | 144.9 | 144.9 | 146.6 |
| 146.6 | 146.7 | 146.6 | 147.4 |
| 147.5 | 147.5 | 147.5 | 147.7 |
| 147.9 | 149.4 | 148.0 | 149.7 |
| 150.8 | 150.8 | 150.8 | 150.9 |
| 151.7 | 152.5 | 152.2 | 152.5 |
| 152.5 | 153.1 | 152.5 | 153.9 |
| 155.6 | 158.9 | 155.9 | 158.7 |
| 159.3 | 159.4 | 159.3 | 159.3 |
| 159.7 | 159.7 | 160.1 | 160.3 |
| 163.0 | 163.0 | 163.0 | 163.0 |
| 163.3 | 164.6 | 163.3 | 163.7 |
| 164.6 | 165.8 | 164.7 | 164.7 |
| 166.4 | 168.6 | 166.8 | 166.6 |
| 168.9 | 171.1 | 171.0 | 171.0 |
| 171.1 | 172.7 | 174.2 | 174.2 |
| 174.2 | 174.2 | 175.4 | 174.7 |
| 175.4 | 178.3 | 177.3 | 177.6 |
| 178.3 | 179.3 | 178.3 | 178.3 |
| 179.3 | 179.8 | 179.3 | 179.3 |
| 179.8 | 185.0 | 185.0 | 185.0 |
| 185.0 | 190.0 | 187.7 | 187.5 |
| 190.0 | 191.8 | 190.1 | 190.0 |
| 192.1 | 197.7 | 198.9 | 195.5 |
| 198.9 | 198.9 | 201.3 | 198.9 |
| 202.6 | 202.6 | 202.7 | 202.6 |
| 206.0 | 206.0 | 207.0 | 206.6 |
| 208.9 | 209.1 | 210.6 | 210.8 |
| 216.6 | 216.8 | 218.9 | 218.2 |
| 219.9 | 219.9 | 219.9 | 219.9 |
| 232.8 | 233.6 | 232.9 | 233.6 |
| 233.6 | 235.1 | 233.6 | 236.6 |
| 246.6 | 247.8 | 248.8 | 246.7 |
| 255.7 | 263.0 | 256.6 | 263.6 |
| 267.0 | 267.3 | 267.6 | 267.5 |
| 267.8 | 272.5 | 268.0 | 270.6 |
| 275.2 | 276.1 | 303.5 | 275.7 |
| 339.3 | 339.3 | 339.3 | 339.3 |
| 341.1 | 341.1 | 341.1 | 341.1 |
| 343.6 | 343.7 | 344.4 | 346.8 |
| 352.9 | 352.9 | 352.9 | 352.9 |
| 354.3 | 354.3 | 354.3 | 354.3 |
| 355.2 | 355.2 | 356.9 | 355.2 |
| 357.0 | 357.0 | 357.9 | 358.3 |
| 360.0 | 360.0 | 360.0 | 360.0 |
| 360.1 | 363.3 | 360.7 | 361.4 |
| 363.3 | 365.0 | 363.3 | 363.3 |
| 365.1 | 365.3 | 365.2 | 365.2 |
| 365.6 | 365.6 | 365.7 | 366.2 |
| 367.2 | 367.2 | 368.4 | 368.6 |
| 371.0 | 371.1 | 371.1 | 371.1 |
| 371.9 | 372.7 | 372.2 | 372.9 |
| 372.9 | 376.3 | 372.9 | 376.3 |
| 376.3 | 377.7 | 376.3 | 378.2 |
| 383.8 | 383.8 | 383.8 | 383.8 |
| 386.5 | 387.3 | 387.0 | 387.3 |
| 396.2 | 399.1 | 396.4 | 400.3 |
| 414.0 | 415.6 | 419.0 | 415.1 |
| 421.8 | 421.8 | 421.8 | 421.8 |
| 441.0 | 443.4 | 441.5 | 441.1 |
| 445.4 | 445.4 | 445.4 | 445.4 |
| 445.9 | 447.6 | 449.6 | 448.3 |
| 449.6 | 449.6 | 453.1 | 449.6 |
| 453.1 | 453.1 | 456.3 | 453.1 |
| 456.4 | 456.4 | 459.5 | 456.4 |
| 675.3 | 677.5 | 679.4 | 679.4 |
| 679.4 | 679.4 | 680.5 | 685.0 |
| 710.1 | 718.0 | 711.4 | 718.2 |
| 718.2 | 718.2 | 718.2 | 718.7 |
| 726.1 | 726.2 | 726.1 | 726.2 |
| 728.5 | 743.7 | 728.6 | 734.0 |
| 744.5 | 745.4 | 745.0 | 755.4 |
| 755.4 | 755.4 | 755.4 | 756.7 |
| 757.2 | 762.9 | 761.5 | 760.1 |
| 762.9 | 763.9 | 762.9 | 762.9 |
| 763.9 | 765.0 | 765.9 | 764.2 |
| 765.9 | 765.9 | 769.3 | 765.9 |
| 772.4 | 795.5 | 773.7 | 795.5 |
| 795.5 | 801.2 | 795.5 | 799.4 |
| 801.3 | 805.9 | 802.1 | 805.9 |
| 805.9 | 807.8 | 805.9 | 809.9 |
| 819.1 | 819.4 | 819.4 | 819.9 |
| 824.1 | 825.3 | 826.0 | 825.0 |
| 827.8 | 827.8 | 827.8 | 827.8 |
| 829.3 | 829.8 | 832.1 | 831.0 |
| 832.1 | 832.1 | 834.7 | 832.1 |
| 839.9 | 839.9 | 839.9 | 839.9 |
| 842.4 | 844.0 | 847.2 | 842.8 |
| 847.2 | 847.3 | 853.5 | 847.2 |

The Lyddane–Sachs–Teller relation checks the bookkeeping: the product of the squared frequencies with the field, over that without it, has to equal ε(0)/ε∞ along q. Along x the product is 4.933, and 14.699/2.980 = 4.933. Along y the product is 3.059, and 8.397/2.744 = 3.059. Along z the product is 5.132, and 15.457/3.012 = 5.132.

Over all directions the highest polar vibration reaches 856 cm⁻¹, against 847 without the field.

## Error bars

The mean of ε∞ is 2.91 ± 0.03. Worked out again, it changes by 0.022 with ε∞ raised by the program's estimate of its error.

The mean static permittivity is 12.85 ± 2.79. Worked out again, it changes by 2.726 with every frequency raised by 14.13%, as the tests moved the first frozen mode, with its noise added in quadrature; by 0.557 with the Born charges raised by the program's estimate of their error; by 0.022 with ε∞ raised by the program's estimate of its error. In quadrature those give 2.782.

The error bars are numerical, and rounded up. They leave out the functional's own error, which is usually the larger, and all effects of temperature.

```
Our DFT code, r²SCAN, ε∞ and the Born charges: 52 atoms (P1 at rest), 3×3×2 k-points, 500 eV, 110 s on one NVIDIA GB200 GPU
```

## Limits

The static value is harmonic, at 0 K and fixed cell shape, and leaves out any conduction by ions or electrons.
